# Permittivity and Born charges: Sc2SnI8, polymorph F1

The nominal charges in Sc2SnI8 are Sc +3, Sn +2 and I -1.

The state of this polymorph that was run is F1-1.

## The electrons' response

A steady field polarises the electrons while the nuclei stay where they are. Density-functional perturbation theory gives that response, local fields included, here in r²SCAN in our DFT code, starting from a mesh of 4×4×2 k-points. The cell is the one that was relaxed for the vibrations, in r²SCAN+rVV10, and the axes are its Cartesian ones. The gap in this run is 1.90 eV.

It returned the following, as our script lays it out, with the sites numbered from 0 in the order Sc1, Sc2, Sc3, Sc4, Sn1, Sn2, I1, I2, I3, I4, I5, I6, I7, I8, I9, I10, I11, I12, I13, I14, I15, I16.

```
  ε∞ (high-frequency dielectric tensor):
        5.714452    -0.035765    -0.012696
       -0.035765     4.526212    -0.356799
       -0.012696    -0.356799     5.581444
  Born effective charges Z* (e; rows j = field, columns β = displacement):
    site 0:
          4.127501     0.011989    -0.026456
          0.030010     2.380067    -0.615008
          0.014254    -0.590254     4.230882
    site 1:
          3.979539    -0.298527    -0.172939
         -0.094724     2.314665    -0.640367
         -0.023009    -0.669086     4.089865
    site 2:
          4.127501     0.011989    -0.026456
          0.030010     2.380067    -0.615008
          0.014254    -0.590254     4.230882
    site 3:
          3.979539    -0.298527    -0.172939
         -0.094724     2.314665    -0.640367
         -0.023009    -0.669086     4.089865
    site 4:
          4.412294     0.028702     0.126824
         -0.113898     2.060867    -0.398125
         -0.009754    -0.422932     3.287485
    site 5:
          4.412294     0.028702     0.126824
         -0.113898     2.060867    -0.398125
         -0.009754    -0.422932     3.287485
    site 6:
         -1.857015    -0.048175     0.164621
          0.131658    -1.020962     0.232867
          0.155963     0.522585    -1.502973
    site 7:
         -1.740121    -0.037088     0.619956
         -0.032917    -0.937319     0.346553
          0.696070     0.352219    -0.870020
    site 8:
         -1.878179     0.142760    -0.161263
          0.185465    -0.837752     0.232404
         -0.037395    -0.046595    -1.621933
    site 9:
         -0.694516    -0.277970    -0.112989
         -0.351994    -0.872971     0.425410
         -0.129267     0.471896    -2.094899
    site 10:
         -1.973760     0.058773     0.670013
         -0.081148    -1.026669     0.394261
          0.734739     0.398117    -0.817464
    site 11:
         -1.947170     0.415699    -0.548544
          0.350194    -0.585063    -0.269795
         -0.665452    -0.213893    -1.322509
    site 12:
         -1.878179     0.142760    -0.161263
          0.185465    -0.837752     0.232404
         -0.037395    -0.046595    -1.621933
    site 13:
         -1.731381     0.321371    -0.523832
          0.338926    -0.581033    -0.177164
         -0.603908    -0.181572    -1.268520
    site 14:
         -1.731381     0.321371    -0.523832
          0.338926    -0.581033    -0.177164
         -0.603908    -0.181572    -1.268520
    site 15:
         -1.973760     0.058773     0.670013
         -0.081148    -1.026669     0.394261
          0.734739     0.398117    -0.817464
    site 16:
         -1.740121    -0.037088     0.619956
         -0.032917    -0.937319     0.346553
          0.696070     0.352219    -0.870020
    site 17:
         -1.947170     0.415699    -0.548544
          0.350194    -0.585063    -0.269795
         -0.665452    -0.213893    -1.322509
    site 18:
         -0.694516    -0.277970    -0.112989
         -0.351994    -0.872971     0.425410
         -0.129267     0.471896    -2.094899
    site 19:
         -0.697193    -0.317535    -0.035391
         -0.361571    -0.893829     0.468964
         -0.132240     0.379515    -2.109914
    site 20:
         -0.697193    -0.317535    -0.035391
         -0.361571    -0.893829     0.468964
         -0.132240     0.379515    -2.109914
    site 21:
         -1.857015    -0.048175     0.164621
          0.131658    -1.020962     0.232867
          0.155963     0.522585    -1.502973
  Z* charge neutrality: 0.00945748 e pre-enforcement
  ε∞ is read to err by 0.010303, Z* by 0.004763 e
```

This build chooses its own k-points for the field. Its relative estimates, times the values, put the error of ε∞ at 0.0103 and that of the charges at 0.00476 e.

The principal values of the electronic permittivity ε∞ are 4.416, 5.691 and 5.716, with a mean of 5.274. Their square roots, 2.101, 2.386 and 2.391, are the refractive indices well below the gap and above the vibrations.

## Born charges

A Born charge Z*(αβ) is the dipole along α that appears for each Å that the atom moves along β, which is also the force along β in a field along α. The charges have to sum to zero over the cell. Our DFT code's raw ones missed that by 0.0095 e, which it took off itself. The printed tensors come to the following in e, for one atom of each site:

| Site | Atoms | Mean | Principal values of the symmetric part |
| --- | --- | --- | --- |
| Sc1 | 2 | 3.579 | 2.20 4.13 4.41 |
| Sc2 | 2 | 3.461 | 2.07 4.00 4.31 |
| Sn1 | 2 | 3.254 | 1.94 3.41 4.42 |
| I1 | 2 | -1.460 | -1.93 -1.65 -0.80 |
| I2 | 2 | -1.182 | -2.13 -1.06 -0.36 |
| I3 | 2 | -1.446 | -1.94 -1.59 -0.81 |
| I4 | 2 | -1.221 | -2.24 -1.05 -0.37 |
| I5 | 2 | -1.273 | -2.33 -1.18 -0.31 |
| I6 | 2 | -1.285 | -2.34 -1.20 -0.31 |
| I8 | 2 | -1.194 | -2.13 -1.09 -0.36 |
| I14 | 2 | -1.234 | -2.24 -1.08 -0.38 |

The mean Born charges are +3.52 on Sc (nominally +3), +3.25 on Sn (nominally +2) and -1.29 on I (nominally -1). A Born charge differs from the ion's own charge because electrons shift along the bonds as their lengths change. The nominal charges are only those assumed for the formula, and needn't be the ions' own.

## The lattice's part

In a slow field the ions move too, along the modes that were calculated for the vibrations at Γ. A mode with the mass-weighted eigenvector e has the dipole p(α) = Σ Z*(αβ) e(β)/√m, summed over the atoms, and adds 4π(e²/4πε₀) p(α) p(β)/(V ω²) to the permittivity, where e²/4πε₀ = 14.400 eV Å.

For the mode that adds most, at 188 cm⁻¹ (Au), |p|² is 1.51735 e²/amu, ω² is 0.13040 eV/Å²/amu and V is 857.58 Å³. So it adds 4π × 14.400 × 1.51735/(857.58 × 0.13040) = 2.455 to the trace, or 0.818 to the mean. All the real modes that carry a dipole follow.

| cm⁻¹ | Symmetry | Dipole p (e/√amu) | Δε xx | yy | zz | yz | xz | xy | Mean |
| --- | --- | --- | --- | --- | --- | --- | --- | --- | --- |
| 20.7 | Au | 0.0099 -0.0082 0.0043 | 0.013 | 0.009 | 0.003 | -0.005 | 0.006 | -0.011 | 0.008 |
| 24.4 | Au | -0.0014 0.0064 0.0012 | 0.000 | 0.004 | 0.000 | 0.001 | 0.000 | -0.001 | 0.001 |
| 41.7 | Au | -0.0216 -0.0093 -0.0050 | 0.015 | 0.003 | 0.001 | 0.002 | 0.004 | 0.007 | 0.006 |
| 44.9 | Au | -0.0139 -0.0099 0.0302 | 0.005 | 0.003 | 0.026 | -0.008 | -0.012 | 0.004 | 0.011 |
| 48.7 | Au | -0.0181 0.0179 -0.0665 | 0.008 | 0.008 | 0.107 | -0.029 | 0.029 | -0.008 | 0.041 |
| 53.8 | Au | -0.0680 -0.0092 -0.0091 | 0.092 | 0.002 | 0.002 | 0.002 | 0.012 | 0.012 | 0.032 |
| 58.7 | Au | -0.0426 0.0192 0.0063 | 0.030 | 0.006 | 0.001 | 0.002 | -0.004 | -0.014 | 0.012 |
| 59.9 | Au | -0.0564 0.0236 -0.0083 | 0.051 | 0.009 | 0.001 | -0.003 | 0.007 | -0.021 | 0.020 |
| 68.2 | Au | -0.3883 -0.0095 -0.0133 | 1.860 | 0.001 | 0.002 | 0.002 | 0.064 | 0.046 | 0.621 |
| 71.5 | Au | -0.1462 0.0185 -0.0894 | 0.240 | 0.004 | 0.090 | -0.019 | 0.147 | -0.030 | 0.111 |
| 72.5 | Au | 0.0815 0.0417 -0.1107 | 0.072 | 0.019 | 0.134 | -0.050 | -0.098 | 0.037 | 0.075 |
| 77.4 | Au | -0.0404 -0.0611 0.1279 | 0.016 | 0.036 | 0.157 | -0.075 | -0.050 | 0.024 | 0.069 |
| 78.4 | Au | 0.0038 -0.0882 0.2968 | 0.000 | 0.073 | 0.822 | -0.244 | 0.011 | -0.003 | 0.298 |
| 80.0 | Au | 0.0166 0.0485 -0.1288 | 0.002 | 0.021 | 0.149 | -0.056 | -0.019 | 0.007 | 0.057 |
| 88.9 | Au | 0.1138 -0.0423 0.0228 | 0.094 | 0.013 | 0.004 | -0.007 | 0.019 | -0.035 | 0.037 |
| 89.2 | Au | 0.1929 -0.0182 -0.0663 | 0.268 | 0.002 | 0.032 | 0.009 | -0.092 | -0.025 | 0.101 |
| 97.0 | Au | 0.1562 0.0351 -0.1364 | 0.149 | 0.008 | 0.113 | -0.029 | -0.130 | 0.033 | 0.090 |
| 98.3 | Au | -0.2658 0.0329 -0.0463 | 0.420 | 0.006 | 0.013 | -0.009 | 0.073 | -0.052 | 0.146 |
| 100.5 | Au | 0.0793 0.0248 -0.0896 | 0.036 | 0.003 | 0.046 | -0.013 | -0.040 | 0.011 | 0.028 |
| 103.1 | Au | 0.5870 -0.0334 0.0503 | 1.860 | 0.006 | 0.014 | -0.009 | 0.160 | -0.106 | 0.627 |
| 117.3 | Au | -0.1528 -0.1341 -0.0382 | 0.097 | 0.075 | 0.006 | 0.021 | 0.024 | 0.085 | 0.059 |
| 118.9 | Au | 0.0068 -0.0112 0.0196 | 0.000 | 0.001 | 0.002 | -0.001 | 0.001 | 0.000 | 0.001 |
| 122.2 | Au | -0.0105 0.0122 -0.0312 | 0.000 | 0.001 | 0.004 | -0.001 | 0.001 | 0.000 | 0.002 |
| 129.7 | Au | 0.0042 -0.1980 0.6738 | 0.000 | 0.134 | 1.548 | -0.455 | 0.010 | -0.003 | 0.560 |
| 165.5 | Au | 0.7253 -0.0432 -0.0585 | 1.102 | 0.004 | 0.007 | 0.005 | -0.089 | -0.066 | 0.371 |
| 188.3 | Au | 0.0517 -0.3621 1.1762 | 0.004 | 0.212 | 2.239 | -0.689 | 0.098 | -0.030 | 0.818 |
| 201.3 | Au | 0.9472 -0.0581 -0.0888 | 1.270 | 0.005 | 0.011 | 0.007 | -0.119 | -0.078 | 0.429 |
| 206.0 | Au | -0.1036 0.3135 0.0457 | 0.015 | 0.133 | 0.003 | 0.019 | -0.006 | -0.044 | 0.050 |
| 238.6 | Au | 0.0668 0.3352 -0.0481 | 0.004 | 0.113 | 0.002 | -0.016 | -0.003 | 0.023 | 0.040 |
| 244.7 | Au | 0.1268 0.5367 0.2432 | 0.015 | 0.276 | 0.057 | 0.125 | 0.030 | 0.065 | 0.116 |

With ε∞, the static permittivity is:

```
13.455  -0.209   0.018
-0.209   5.714  -1.881
 0.018  -1.881  11.173
```

Its principal values are 5.12, 11.75 and 13.46, with a mean of 10.11, of which the lattice gives 48%. It is the value at fixed cell shape, harmonic and at 0 K.

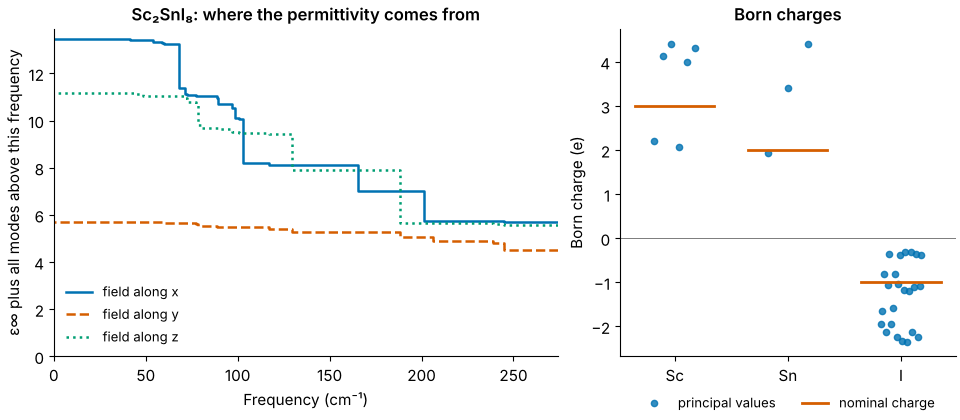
Left: the diagonal entries of the permittivity of polymorph F1 of Sc2SnI8, as ε∞ plus what each real polar mode adds, summed from the highest mode down, so that they reach the static values at zero frequency. Right: the three principal values of the Born charge of each site, by element.

## Longitudinal modes

A long longitudinal wave of polarisation carries its own field, which stiffens it. For a wave along the unit vector q, the dynamical matrix gains 4π(e²/4πε₀) (q·p)(q·p)′/(V q·ε∞·q) between any two polar modes. The table has the polar modes' frequencies in cm⁻¹, in order, without that field and for waves along each axis. A row needn't be one mode throughout, since the field mixes them.

| No field | q along x | q along y | q along z |
| --- | --- | --- | --- |
| 20.7 | 20.7 | 20.7 | 20.7 |
| 24.4 | 24.4 | 24.4 | 24.4 |
| 41.7 | 41.7 | 41.7 | 41.7 |
| 44.9 | 44.9 | 44.9 | 45.0 |
| 48.7 | 48.7 | 48.7 | 48.9 |
| 53.8 | 53.9 | 53.8 | 53.8 |
| 58.7 | 58.7 | 58.7 | 58.7 |
| 59.9 | 60.0 | 60.0 | 59.9 |
| 68.2 | 70.6 | 68.2 | 68.2 |
| 71.5 | 72.3 | 71.5 | 71.7 |
| 72.5 | 74.1 | 72.6 | 72.8 |
| 77.4 | 77.5 | 77.5 | 77.5 |
| 78.4 | 78.4 | 78.9 | 79.7 |
| 80.0 | 80.0 | 80.2 | 82.5 |
| 88.9 | 89.0 | 89.0 | 88.9 |
| 89.2 | 90.1 | 89.3 | 89.4 |
| 97.0 | 97.2 | 97.1 | 97.5 |
| 98.3 | 99.0 | 98.3 | 98.4 |
| 100.5 | 100.5 | 100.5 | 100.7 |
| 103.1 | 114.3 | 103.2 | 103.2 |
| 117.3 | 118.9 | 118.0 | 117.3 |
| 118.9 | 120.1 | 118.9 | 118.9 |
| 122.2 | 122.2 | 122.2 | 122.2 |
| 129.7 | 129.7 | 131.4 | 139.6 |
| 165.5 | 175.2 | 165.5 | 165.5 |
| 188.3 | 188.3 | 191.4 | 201.2 |
| 201.3 | 205.9 | 201.4 | 205.9 |
| 206.0 | 232.2 | 208.8 | 226.9 |
| 238.6 | 239.1 | 239.8 | 238.7 |
| 244.7 | 246.1 | 255.2 | 248.6 |

The Lyddane–Sachs–Teller relation checks the bookkeeping: the product of the squared frequencies with the field, over that without it, has to equal ε(0)/ε∞ along q. Along x the product is 2.355, and 13.455/5.714 = 2.355. Along y the product is 1.262, and 5.714/4.526 = 1.262. Along z the product is 2.002, and 11.173/5.581 = 2.002.

Over all directions the highest polar vibration reaches 256 cm⁻¹, against 245 without the field.

## Error bars

The mean of ε∞ is 5.27 ± 0.02. Worked out again, it changes by 0.010 with ε∞ raised by the program's estimate of its error.

The mean static permittivity is 10.11 ± 0.02. Worked out again, it changes by 0.007 with every frequency raised by 0.06%, as the tests moved the first frozen mode, with its noise added in quadrature; by 0.010 with the Born charges raised by the program's estimate of their error; by 0.010 with ε∞ raised by the program's estimate of its error. In quadrature those give 0.016.

The error bars are numerical, and rounded up. They leave out the functional's own error, which is usually the larger, and all effects of temperature.

```
Our DFT code, r²SCAN, ε∞ and the Born charges: 22 atoms (P-1 at rest), 4×4×2 k-points, 500 eV, 7 s on one NVIDIA H100 GPU
```

## Limits

The static value is harmonic, at 0 K and fixed cell shape, and leaves out any conduction by ions or electrons. The gap in r²SCAN is 1.90 eV. Such functionals usually make gaps too narrow, which makes ε∞ too high.
